# Electron–phonon coupling and superconductivity: NaInAgHgO2, polymorph F1

The nominal charges in NaInAgHgO2 are Na +1, In +1, Ag +1, Hg +1 and O -2.

## Electron–phonon coupling and superconductivity of NaInAgHgO2 in polymorph F1

Structure: F1-1 (Cm), 36 atoms, which stands for 70% of the polymorph's weight at 300 K; these results are for that ordering alone

Phonons scatter a metal's electrons between states at the Fermi level, and the strength λ of that scattering sets their extra mass and whether they pair. It is λ = N Σ ⟨|∂H/∂q|²⟩/ω², summed over the modes of a supercell, where N is its density of states for one spin, q is a mode's mass-weighted amplitude, and the mean is over pairs of states at the Fermi level.

The modes are sorted by frequency into groups. A group's modes are displaced together, each by A/ω with a random sign, so that the mean square change ΔH of the Hamiltonian is A² times the group's sum, apart from cross terms that average out over patterns of signs. A is set so that no atom moves by more than 0.04 Å. VASP calculates each arrangement forward and reversed. Its Hamiltonian is rebuilt among the states at rest within 2 eV of the Fermi level, from its levels and the overlaps of the smooth orbitals, and ΔH is half the difference of the two.

Gaussians stand for the Fermi surface, and their width is their standard deviation. S is the weighted sum of |ΔH|² over pairs of different states, and P their weight. Pairs that lie too close in wave vector for the supercell to tell apart have the rest of the weight, n² − P, where n is the mesh's own density of states. They take D, the variance of the states' own shifts. So the mean square is [S + (n² − P) D]/n², or S/P where P exceeds n².

The modes are those of the learned potential PET-MAD. The same runs correct their stiffness: r is DFT's restoring work on a group, −Σ F·u over the atoms' forces and displacements, over the potential's, which is A² for each mode. A group's coupling is then λ = N × mean square/(A² r), and its frequency is the potential's times √r.

### The density of states

The electron density of the primitive cell of 36 atoms was converged on a mesh of 8×3×2, in r²SCAN+rVV10:

```
ENCUT = 500
EDIFF = 3.6e-06
NBANDS = 246
ISMEAR = 0
SIGMA = 0.15
METAGGA = R2SCAN
LUSE_VDW = True
BPARAM = 11.95
CPARAM = 0.0093
ISYM = -1
```

```
       N       E                     dE             d eps       ncg     rms          rms(c)
DAV:   1    -0.671163133676E+03   -0.67116E+03   -0.12723E+01 22260   0.379E+01    0.110E+01
DAV:   2    -0.669820101338E+03    0.13430E+01   -0.14570E+01 23170   0.335E+01    0.105E+01
DAV:   3    -0.669649393997E+03    0.17071E+00   -0.22930E+00 23730   0.103E+01    0.419E+00
DAV:   4    -0.669661433623E+03   -0.12040E-01   -0.34978E-01 23500   0.530E+00    0.373E+00
DAV:   5    -0.669636288016E+03    0.25146E-01   -0.12174E-01 23280   0.352E+00    0.132E+00
DAV:   6    -0.669633855421E+03    0.24326E-02   -0.51874E-02 24000   0.240E+00    0.328E-01
DAV:   7    -0.669635409114E+03   -0.15537E-02   -0.20427E-02 22700   0.122E+00    0.267E-01
DAV:   8    -0.669635448511E+03   -0.39397E-04   -0.28494E-03 23820   0.531E-01    0.214E-01
DAV:   9    -0.669635287865E+03    0.16065E-03   -0.83394E-04 23610   0.361E-01    0.102E-01
DAV:  10    -0.669635226038E+03    0.61826E-04   -0.37279E-04 23560   0.241E-01    0.330E-02
DAV:  11    -0.669635238686E+03   -0.12647E-04   -0.15306E-04 19320   0.934E-02    0.322E-02
DAV:  12    -0.669635241003E+03   -0.23170E-05   -0.18570E-05 11370   0.433E-02
   1 F= -.66963524E+03 E0= -.66961563E+03  d E =-.392264E-01
 E-fermi :   5.5066
```

With that density and the kinetic-energy density held, the levels were found again on a mesh of 16×6×3, where the electrons fill them to 5.4468 eV. That mesh gives:

| Gaussians' width (eV) | States per eV, spin and cell at the Fermi level |
| --- | --- |
| 0.05 | 2.0706 |
| 0.1 | 2.0361 |
| 0.15 | 2.0091 |
| 0.2 | 1.9879 |
| 0.3 | 1.9697 |

With Gaussians of 0.1 eV, from −1 to +1 eV about the Fermi level in steps of 0.05 eV, it is:

```
1.655 1.732 1.890 2.058 2.167 2.167 2.033 1.801 1.580 1.484 1.549 1.707 1.839 1.870 1.819 1.767 1.775 1.837 1.916 1.984 2.036 2.079 2.114 2.127 2.099 2.037 1.992 2.020 2.115 2.212 2.243 2.193 2.113 2.091 2.180 2.334 2.431 2.377 2.187 1.956 1.785
```

λ and the Sommerfeld coefficient take the density of states at 0.15 eV, 0.112 per eV and atom. The carriers' calculation, which interpolates the bands, has 0.099 at 300 K, a difference that isn't counted in the bars.

### The main supercell, of 108 atoms

Its vectors are 9.70, 9.70 and 20.69 Å long. The potential's phonons, in THz, are:

```
0.35 0.66 0.66 0.67 0.68 0.77 0.77 0.77 0.83 0.83 0.85 0.85 0.92 0.93 0.98 0.98
1.02 1.03 1.11 1.17 1.17 1.19 1.19 1.24 1.24 1.27 1.27 1.36 1.36 1.37 1.38 1.38
1.42 1.43 1.43 1.46 1.51 1.51 1.53 1.53 1.53 1.59 1.61 1.70 1.73 1.74 1.74 1.79
1.79 1.84 1.84 1.91 1.94 1.99 1.99 2.05 2.10 2.10 2.18 2.21 2.21 2.25 2.25 2.27
2.27 2.29 2.29 2.31 2.37 2.44 2.45 2.45 2.60 2.60 2.69 2.74 2.74 2.74 2.77 2.79
2.89 2.90 2.90 2.90 2.94 2.94 2.95 2.95 3.02 3.02 3.02 3.05 3.07 3.07 3.10 3.10
3.12 3.21 3.21 3.30 3.30 3.35 3.36 3.36 3.37 3.40 3.40 3.44 3.44 3.45 3.47 3.47
3.49 3.57 3.57 3.62 3.64 3.69 3.69 3.69 3.70 3.71 3.71 3.72 3.72 3.75 3.75 3.78
3.79 3.79 3.96 3.96 4.10 4.10 4.10 4.27 4.44 4.53 4.58 4.65 4.67 4.67 4.77 4.77
4.78 4.88 4.95 5.01 5.01 5.04 5.07 5.07 5.15 5.15 5.25 5.34 5.34 5.46 5.55 5.55
5.63 5.63 5.78 5.81 5.81 5.86 5.94 5.94 6.00 6.00 6.04 6.04 6.14 6.26 6.26 6.30
6.36 6.36 6.48 6.48 6.48 6.57 6.57 6.73 6.73 6.88 6.88 6.88 6.89 6.89 6.96 6.96
7.09 7.09 7.09 7.19 7.19 7.30 7.30 7.34 7.34 7.35 7.48 7.51 7.51 7.64 7.64 7.72
7.83 7.84 7.84 7.90 8.34 9.36 9.49 9.49 9.51 9.54 9.54 9.74 9.74 9.76 9.80 9.83
9.83 9.88 9.93 10.02 10.14 10.17 10.27 10.27 10.27 10.58 10.66 10.66 10.68 10.68 10.72 10.72
10.72 10.86 10.91 10.93 10.93 11.12 11.14 11.14 11.15 11.15 11.32 11.50 11.50 11.65 11.65 11.73
11.73 11.88 11.91 11.95 11.95 12.00 12.03 12.03 12.16 12.16 12.26 12.29 12.29 12.47 12.49 12.49
12.52 12.58 12.58 12.62 12.95 12.97 12.97 13.13 13.13 13.29 13.50 13.79 13.79 13.80 13.80 13.88
13.97 13.97 14.08 14.08 14.14 14.27 14.27 14.38 14.38 14.45 14.45 14.48 14.78 14.78 14.80 14.80
14.91 14.91 15.14 15.40 15.48 15.48 15.50 15.61 15.61 15.71 15.89 15.92 15.92 16.02 16.02 16.13
16.42
```

| Group | Modes | From (THz) | To (THz) | Geometric mean (THz) | Share on O | Share on Na | Share on Ag | Share on In | Share on Hg |
| --- | --- | --- | --- | --- | --- | --- | --- | --- | --- |
| 1 | 27 | 0.35 | 1.27 | 0.91 | 0.01 | 0.01 | 0.25 | 0.04 | 0.69 |
| 2 | 45 | 1.36 | 2.45 | 1.83 | 0.01 | 0.01 | 0.40 | 0.06 | 0.52 |
| 3 | 66 | 2.60 | 4.53 | 3.35 | 0.04 | 0.06 | 0.39 | 0.35 | 0.16 |
| 4 | 75 | 4.58 | 8.34 | 6.20 | 0.04 | 0.64 | 0.04 | 0.28 | 0.00 |
| 5 | 108 | 9.36 | 16.42 | 12.36 | 0.94 | 0.01 | 0.00 | 0.05 | 0.00 |

At rest, on a 3×3×2 mesh of 9 distinct wave vectors, VASP gave the lines below. Each batch of displaced runs had its own run at rest, so n and P can differ in their last digits from those shown.

```
       N       E                     dE             d eps       ncg     rms          rms(c)
DAV:   1    -0.200950722080E+04   -0.20095E+04   -0.25102E+01 24300   0.218E+01    0.963E+00
DAV:   2    -0.200902489331E+04    0.48233E+00   -0.82088E+00 27180   0.119E+01    0.759E+00
DAV:   3    -0.200892426516E+04    0.10063E+00   -0.14150E+00 27960   0.519E+00    0.440E+00
DAV:   4    -0.200892417196E+04    0.93199E-04   -0.24386E-01 26640   0.252E+00    0.253E+00
DAV:   5    -0.200892198840E+04    0.21836E-02   -0.56215E-02 25800   0.139E+00    0.731E-01
DAV:   6    -0.200891944651E+04    0.25419E-02   -0.11228E-02 26760   0.590E-01    0.353E-01
DAV:   7    -0.200891978021E+04   -0.33370E-03   -0.42405E-03 27420   0.322E-01    0.225E-01
DAV:   8    -0.200891976494E+04    0.15274E-04   -0.43787E-04 26460   0.130E-01    0.160E-01
DAV:   9    -0.200891986105E+04   -0.96115E-04   -0.19316E-04 22020   0.129E-01    0.205E-02
DAV:  10    -0.200891989137E+04   -0.30311E-04   -0.35878E-05 13620   0.461E-02    0.131E-02
DAV:  11    -0.200891989506E+04   -0.36976E-05   -0.37955E-05 15300   0.275E-02
   1 F= -.20089199E+04 E0= -.20088489E+04  d E =-.142038E+00
 E-fermi :   5.4062
```

The root mean square force is 0.022 eV/Å. The levels within 0.45 eV of the Fermi level, measured from it, are:

```
(0, 0, 0.25): 0.382 0.382
(0, 0.333, −0.25): −0.338 −0.337 −0.245 0.225 0.292
(0, 0.333, 0.25): −0.336 −0.336 −0.245 0.226 0.291
(0.333, −0.333, −0.25): −0.306 −0.266 −0.259 −0.079 0.024 0.129 0.159 0.183
(0.333, −0.333, 0.25): −0.300 −0.267 −0.260 −0.079 0.022 0.131 0.155 0.184
(0.333, 0, −0.25): −0.419 −0.172 −0.026 −0.001 0.406
(0.333, 0, 0.25): −0.418 −0.177 −0.025 −0.001 0.406
(0.333, 0.333, −0.25): −0.419 −0.176 −0.029 −0.001 0.406
(0.333, 0.333, 0.25): −0.418 −0.172 −0.022 −0.002 0.406
```

With Gaussians of 0.15 eV this mesh has n = 6.0244 states per eV and spin, and its pairs of different states have the weight P = 37.0118 per eV².

As an example of the elements, these are the sizes in meV of pattern 1's ΔH among the levels nearest the Fermi level at (0.333, −0.333, 0.25), which lie at −0.260, −0.079, 0.022, 0.131, 0.155 and 0.184 eV:

```
Group 1
   3.32    3.23    2.49    0.30    0.21    2.09
   3.23    4.99    0.64    4.64    2.59    1.19
   2.49    0.64    1.94    2.66    1.42    1.30
   0.30    4.64    2.66    6.06    1.80    3.67
   0.21    2.59    1.42    1.80    4.31    0.64
   2.09    1.19    1.30    3.67    0.64    7.55
Group 2
   7.50    8.23    0.37    1.38    0.30    2.35
   8.23    4.63   11.42    7.18    7.61    0.76
   0.37   11.42   13.19    8.12    0.45    3.98
   1.38    7.18    8.12    2.07    5.43    9.84
   0.30    7.61    0.45    5.43    7.24    3.74
   2.35    0.76    3.98    9.84    3.74    4.73
Group 3
   5.71    3.87    2.95    3.11    0.82    4.05
   3.87    2.19    2.22    3.08    4.44    6.15
   2.95    2.22    4.60    2.10    3.26    2.55
   3.11    3.08    2.10    0.52    3.68    3.54
   0.82    4.44    3.26    3.68    2.09    1.78
   4.05    6.15    2.55    3.54    1.78    5.00
Group 4
   6.32    1.06    1.01    1.23    0.26    1.04
   1.06    6.25    0.91    0.96    0.29    0.48
   1.01    0.91    3.40    2.19    0.72    1.87
   1.23    0.96    2.19    3.40    1.09    0.68
   0.26    0.29    0.72    1.09    4.45    1.59
   1.04    0.48    1.87    0.68    1.59    5.35
Group 5
   9.59    0.18    0.44    1.67    0.18    1.65
   0.18    7.55    0.26    0.75    1.59    2.00
   0.44    0.26    0.18    1.81    6.31    2.13
   1.67    0.75    1.81    6.44    1.25    0.51
   0.18    1.59    6.31    1.25    6.93    0.34
   1.65    2.00    2.13    0.51    0.34    6.00
```

Pattern 1. VASP's last line for each group, forward and then reversed:

```
   1 F= -.20089190E+04 E0= -.20088481E+04  d E =-.141686E+00
   1 F= -.20089144E+04 E0= -.20088433E+04  d E =-.142247E+00
   1 F= -.20089022E+04 E0= -.20088318E+04  d E =-.140744E+00
   1 F= -.20089002E+04 E0= -.20088289E+04  d E =-.142650E+00
   1 F= -.20088731E+04 E0= -.20088023E+04  d E =-.141687E+00
   1 F= -.20088650E+04 E0= -.20087939E+04  d E =-.142273E+00
   1 F= -.20088888E+04 E0= -.20088179E+04  d E =-.141843E+00
   1 F= -.20088890E+04 E0= -.20088179E+04  d E =-.142193E+00
   1 F= -.20088269E+04 E0= -.20087560E+04  d E =-.141801E+00
   1 F= -.20088280E+04 E0= -.20087569E+04  d E =-.142231E+00
```

| Group | A² (meV) | DFT's work (meV) | S (meV²/eV²) | D (meV²) | Mean square (meV²) | Its λ |
| --- | --- | --- | --- | --- | --- | --- |
| 1 | 0.2353 | 6.30 | 322.031 | 11.748 | 8.701 | 0.2247 |
| 2 | 0.8541 | 34.09 | 1469.593 | 35.840 | 39.706 | 0.3159 |
| 3 | 1.5401 | 102.32 | 437.046 | 2.232 | 11.808 | 0.0459 |
| 4 | 0.7906 | 60.41 | 44.645 | 1.325 | 1.206 | 0.0090 |
| 5 | 1.7153 | 185.75 | 124.424 | 6.176 | 3.362 | 0.0118 |

Here N = 3 × 2.0091 = 6.0272 per eV, which is kept at every width. Pattern 2 wasn't run to its end, and isn't used. Pattern 3 wasn't run to its end, and isn't used. Averaged over the patterns:

| Group | r | Frequency times √r (THz) | λ at 0.05 eV | λ at 0.1 eV | λ at 0.15 eV | λ at 0.2 eV | λ at 0.3 eV |
| --- | --- | --- | --- | --- | --- | --- | --- |
| 1 | 0.992 | 0.90 | 0.2786 | 0.2281 | 0.2247 | 0.2351 | 0.2628 |
| 2 | 0.887 | 1.72 | 0.3111 | 0.3654 | 0.3159 | 0.2726 | 0.2270 |
| 3 | 1.007 | 3.36 | 0.0463 | 0.0464 | 0.0459 | 0.0447 | 0.0434 |
| 4 | 1.019 | 6.25 | 0.0061 | 0.0081 | 0.0090 | 0.0095 | 0.0095 |
| 5 | 1.003 | 12.37 | 0.0086 | 0.0111 | 0.0118 | 0.0114 | 0.0111 |
| Sum |  |  | 0.6508 | 0.6591 | 0.6073 | 0.5734 | 0.5537 |

### The small supercell, of 36 atoms

Its vectors are 3.23, 8.55 and 20.69 Å long. The potential's phonons, in THz, are:

```
0.35 0.67 0.68 0.77 0.92 0.93 1.02 1.03 1.11 1.24 1.24 1.37 1.42 1.46 1.53 1.59
1.61 1.70 1.73 1.91 1.94 2.05 2.18 2.31 2.37 2.44 2.69 2.74 2.77 2.79 2.89 2.90
3.02 3.05 3.12 3.35 3.37 3.45 3.49 3.62 3.64 3.69 3.70 3.78 4.10 4.27 4.44 4.53
4.58 4.65 4.78 4.88 4.95 5.04 5.25 5.46 5.78 5.86 6.14 6.30 6.48 6.88 7.09 7.35
7.48 7.72 7.83 7.90 8.34 9.36 9.51 9.76 9.80 9.88 9.93 10.02 10.14 10.17 10.27 10.58
10.72 10.86 10.91 11.12 11.32 11.88 11.91 12.00 12.26 12.47 12.52 12.62 12.95 13.29 13.50 13.88
14.14 14.48 15.14 15.40 15.50 15.71 15.89 16.13 16.42
```

| Group | Modes | From (THz) | To (THz) | Geometric mean (THz) | Share on O | Share on Na | Share on Ag | Share on In | Share on Hg |
| --- | --- | --- | --- | --- | --- | --- | --- | --- | --- |
| 1 | 9 | 0.35 | 1.11 | 0.79 | 0.03 | 0.02 | 0.16 | 0.12 | 0.67 |
| 2 | 17 | 1.24 | 2.44 | 1.73 | 0.03 | 0.01 | 0.40 | 0.13 | 0.42 |
| 3 | 24 | 2.69 | 4.65 | 3.47 | 0.04 | 0.18 | 0.34 | 0.30 | 0.14 |
| 4 | 19 | 4.78 | 8.34 | 6.29 | 0.04 | 0.66 | 0.05 | 0.24 | 0.00 |
| 5 | 36 | 9.36 | 16.42 | 12.11 | 0.92 | 0.02 | 0.00 | 0.06 | 0.00 |

At rest, on a 8×3×2 mesh of 24 distinct wave vectors, VASP gave the lines below. Each batch of displaced runs had its own run at rest, so n and P can differ in their last digits from those shown.

```
       N       E                     dE             d eps       ncg     rms          rms(c)
DAV:   1    -0.689626552574E+03   -0.68963E+03   -0.32232E+01 22300   0.908E+01    0.304E+01
DAV:   2    -0.712875610581E+03   -0.23249E+02   -0.18217E+02 22400   0.121E+02    0.902E+01
DAV:   3    -0.671492548245E+03    0.41383E+02   -0.18589E+02 22920   0.676E+01    0.993E+00
DAV:   4    -0.670505744743E+03    0.98680E+00   -0.96095E+00 23100   0.203E+01    0.651E+00
DAV:   5    -0.670206391515E+03    0.29935E+00   -0.11620E+00 23860   0.865E+00    0.541E+00
DAV:   6    -0.669954638387E+03    0.25175E+00   -0.41943E-01 23410   0.482E+00    0.437E+00
DAV:   7    -0.669875093583E+03    0.79545E-01   -0.16549E-01 23820   0.281E+00    0.384E+00
DAV:   8    -0.669656064848E+03    0.21903E+00   -0.23988E-01 22400   0.690E+00    0.127E+00
DAV:   9    -0.669640727920E+03    0.15337E-01   -0.44091E-01 23690   0.362E+00    0.664E-01
DAV:  10    -0.669646675162E+03   -0.59472E-02   -0.98264E-02 23850   0.210E+00    0.448E-01
DAV:  11    -0.669644010524E+03    0.26646E-02   -0.97356E-03 23680   0.850E-01    0.394E-01
DAV:  12    -0.669637792375E+03    0.62181E-02   -0.90578E-03 22570   0.136E+00    0.191E-01
DAV:  13    -0.669635744863E+03    0.20475E-02   -0.72888E-03 23260   0.124E+00    0.185E-01
DAV:  14    -0.669635265180E+03    0.47968E-03   -0.75031E-03 22660   0.666E-01    0.223E-01
DAV:  15    -0.669635222298E+03    0.42881E-04   -0.23972E-03 20900   0.748E-01    0.131E-01
DAV:  16    -0.669635550704E+03   -0.32841E-03   -0.16379E-03 22230   0.513E-01    0.125E-01
DAV:  17    -0.669635375436E+03    0.17527E-03   -0.59400E-04 20670   0.254E-01    0.888E-02
DAV:  18    -0.669635360674E+03    0.14761E-04   -0.19068E-04 15070   0.109E-01    0.544E-02
DAV:  19    -0.669635316680E+03    0.43994E-04   -0.89111E-05 15950   0.166E-01    0.421E-02
DAV:  20    -0.669635303870E+03    0.12811E-04   -0.38642E-05 15500   0.444E-02    0.360E-02
DAV:  21    -0.669635297553E+03    0.63165E-05   -0.41014E-06  8630   0.318E-02    0.341E-02
DAV:  22    -0.669635274170E+03    0.23383E-04   -0.71906E-06  8950   0.599E-02    0.261E-02
DAV:  23    -0.669635255782E+03    0.18388E-04   -0.33217E-05 12630   0.838E-02    0.189E-02
DAV:  24    -0.669635257379E+03   -0.15967E-05   -0.40143E-05 14430   0.324E-02    0.140E-02
DAV:  25    -0.669635257426E+03   -0.47279E-07   -0.20336E-06  7950   0.217E-02
   1 F= -.66963526E+03 E0= -.66961564E+03  d E =-.392306E-01
 E-fermi :   5.5045
```

The root mean square force is 0.015 eV/Å. The levels within 0.45 eV of the Fermi level, measured from it, are:

```
(0.062, −0.333, −0.25): −0.152 0.176 0.380
(0.062, −0.333, 0.25): −0.152 0.175 0.380
(0.062, 0.333, −0.25): −0.384 0.063 0.332
(0.062, 0.333, 0.25): −0.384 0.060 0.332
(0.188, 0, −0.25): −0.082
(0.188, 0, 0.25): −0.083
(0.188, 0.333, −0.25): −0.249 0.053
(0.188, 0.333, 0.25): −0.249 0.048
(0.312, −0.333, −0.25): 0.324
(0.312, −0.333, 0.25): 0.324
(0.312, 0, −0.25): 0.310
(0.312, 0, 0.25): 0.307
(0.312, 0.333, −0.25): 0.148
(0.312, 0.333, 0.25): 0.147
(0.438, −0.333, −0.25): −0.409 0.001 0.264
(0.438, −0.333, 0.25): −0.410 0.001 0.264
(0.438, 0, −0.25): −0.423 0.164
(0.438, 0, 0.25): −0.423 0.164
(0.438, 0.333, −0.25): −0.163 0.159 0.328
(0.438, 0.333, 0.25): −0.162 0.159 0.328
```

With Gaussians of 0.15 eV this mesh has n = 1.8034 states per eV and spin, and its pairs of different states have the weight P = 1.6503 per eV².

As an example of the elements, these are the sizes in meV of pattern 1's ΔH among the levels nearest the Fermi level at (0.438, −0.333, −0.25), which lie at −0.961, −0.627, −0.409, 0.001, 0.264 and 0.725 eV:

```
Group 1
   5.01    7.21    5.40    3.11    7.85   10.96
   7.21    9.97    4.92    1.77    7.89    6.02
   5.40    4.92    7.81    6.13   11.98    2.31
   3.11    1.77    6.13    2.03    9.46    6.47
   7.85    7.89   11.98    9.46    1.41   14.84
  10.96    6.02    2.31    6.47   14.84    2.10
Group 2
   0.36    2.95    3.13    8.93   12.49   12.21
   2.95    5.86    7.40   12.80    9.64   15.82
   3.13    7.40   21.18    9.74    3.69    5.44
   8.93   12.80    9.74    4.47   12.13    4.82
  12.49    9.64    3.69   12.13   20.25    7.57
  12.21   15.82    5.44    4.82    7.57    3.81
Group 3
   3.05    2.30    3.87    6.50    5.27    3.58
   2.30    4.10    3.97    4.77    3.06    5.35
   3.87    3.97    5.45    1.69    3.17    4.18
   6.50    4.77    1.69    2.40    2.02    5.24
   5.27    3.06    3.17    2.02    1.95    2.30
   3.58    5.35    4.18    5.24    2.30    1.30
Group 4
   0.45    1.38    0.32    1.52    0.78    1.28
   1.38    0.40    1.30    1.69    1.09    1.54
   0.32    1.30    0.15    1.64    2.39    1.26
   1.52    1.69    1.64    0.60    0.71    0.77
   0.78    1.09    2.39    0.71    1.25    1.30
   1.28    1.54    1.26    0.77    1.30    1.20
Group 5
  30.15    0.64    0.17    0.32    0.33    0.84
   0.64   30.20    1.04    0.39    0.92    0.76
   0.17    1.04   28.90    1.14    0.87    2.15
   0.32    0.39    1.14   29.25    0.76    0.84
   0.33    0.92    0.87    0.76   31.05    1.38
   0.84    0.76    2.15    0.84    1.38   30.70
```

Pattern 1. VASP's last line for each group, forward and then reversed:

```
   1 F= -.66963256E+03 E0= -.66961338E+03  d E =-.383589E-01
   1 F= -.66963230E+03 E0= -.66961225E+03  d E =-.401128E-01
   1 F= -.66962881E+03 E0= -.66960912E+03  d E =-.393861E-01
   1 F= -.66962914E+03 E0= -.66960953E+03  d E =-.392104E-01
   1 F= -.66962091E+03 E0= -.66960162E+03  d E =-.385830E-01
   1 F= -.66962497E+03 E0= -.66960504E+03  d E =-.398453E-01
   1 F= -.66961983E+03 E0= -.66960006E+03  d E =-.395389E-01
   1 F= -.66962137E+03 E0= -.66960190E+03  d E =-.389258E-01
   1 F= -.66959914E+03 E0= -.66957959E+03  d E =-.390986E-01
   1 F= -.66960411E+03 E0= -.66958443E+03  d E =-.393556E-01
```

| Group | A² (meV) | DFT's work (meV) | S (meV²/eV²) | D (meV²) | Mean square (meV²) | Its λ |
| --- | --- | --- | --- | --- | --- | --- |
| 1 | 0.5187 | 3.72 | 118.218 | 17.221 | 44.831 | 0.1561 |
| 2 | 0.7267 | 21.86 | 109.168 | 45.493 | 55.975 | 0.1280 |
| 3 | 1.0050 | 24.41 | 40.454 | 12.351 | 18.522 | 0.0366 |
| 4 | 1.5290 | 29.33 | 3.481 | 3.168 | 2.631 | 0.0034 |
| 5 | 1.8498 | 67.64 | 4.608 | 1.076 | 1.946 | 0.0021 |

Pattern 2. VASP's last line for each group, forward and then reversed:

```
   1 F= -.66962940E+03 E0= -.66960970E+03  d E =-.394058E-01
   1 F= -.66963662E+03 E0= -.66961708E+03  d E =-.390765E-01
   1 F= -.66962648E+03 E0= -.66960628E+03  d E =-.403947E-01
   1 F= -.66963015E+03 E0= -.66961109E+03  d E =-.381181E-01
   1 F= -.66962158E+03 E0= -.66960174E+03  d E =-.396786E-01
   1 F= -.66961782E+03 E0= -.66959844E+03  d E =-.387731E-01
   1 F= -.66962435E+03 E0= -.66960470E+03  d E =-.393002E-01
   1 F= -.66962302E+03 E0= -.66960345E+03  d E =-.391443E-01
   1 F= -.66959006E+03 E0= -.66957028E+03  d E =-.395578E-01
   1 F= -.66959445E+03 E0= -.66957500E+03  d E =-.388967E-01
```

| Group | A² (meV) | DFT's work (meV) | S (meV²/eV²) | D (meV²) | Mean square (meV²) | Its λ |
| --- | --- | --- | --- | --- | --- | --- |
| 1 | 0.3548 | 6.01 | 113.795 | 30.163 | 49.847 | 0.2538 |
| 2 | 0.8373 | 11.76 | 88.570 | 58.701 | 56.149 | 0.1114 |
| 3 | 1.3000 | 30.06 | 37.547 | 17.773 | 20.299 | 0.0310 |
| 4 | 1.1979 | 23.10 | 11.883 | 1.684 | 4.483 | 0.0075 |
| 5 | 2.3856 | 85.86 | 7.807 | 4.846 | 4.788 | 0.0040 |

Pattern 3. VASP's last line for each group, forward and then reversed:

```
   1 F= -.66963278E+03 E0= -.66961314E+03  d E =-.392718E-01
   1 F= -.66963456E+03 E0= -.66961491E+03  d E =-.393141E-01
   1 F= -.66962977E+03 E0= -.66960959E+03  d E =-.403658E-01
   1 F= -.66962834E+03 E0= -.66960922E+03  d E =-.382224E-01
   1 F= -.66962610E+03 E0= -.66960674E+03  d E =-.387232E-01
   1 F= -.66962775E+03 E0= -.66960787E+03  d E =-.397610E-01
   1 F= -.66962666E+03 E0= -.66960693E+03  d E =-.394491E-01
   1 F= -.66962584E+03 E0= -.66960634E+03  d E =-.390100E-01
   1 F= -.66959554E+03 E0= -.66957572E+03  d E =-.396425E-01
   1 F= -.66959435E+03 E0= -.66957495E+03  d E =-.387969E-01
```

| Group | A² (meV) | DFT's work (meV) | S (meV²/eV²) | D (meV²) | Mean square (meV²) | Its λ |
| --- | --- | --- | --- | --- | --- | --- |
| 1 | 0.2588 | 1.53 | 36.160 | 20.579 | 21.255 | 0.1484 |
| 2 | 0.7045 | 12.37 | 93.780 | 33.414 | 45.293 | 0.1068 |
| 3 | 0.6870 | 17.50 | 25.163 | 25.428 | 20.262 | 0.0585 |
| 4 | 0.9759 | 18.27 | 6.658 | 2.667 | 3.361 | 0.0069 |
| 5 | 2.2412 | 79.71 | 10.271 | 9.578 | 7.876 | 0.0071 |

Here N = 1 × 2.0091 = 2.0091 per eV, which is kept at every width. Averaged over the patterns:

| Group | r | Frequency times √r (THz) | λ at 0.05 eV | λ at 0.1 eV | λ at 0.15 eV | λ at 0.2 eV | λ at 0.3 eV |
| --- | --- | --- | --- | --- | --- | --- | --- |
| 1 | 1.112 | 0.84 | 0.0698 | 0.1438 | 0.1861 | 0.2051 | 0.2092 |
| 2 | 1.209 | 1.90 | 0.0760 | 0.0918 | 0.1154 | 0.1307 | 0.1411 |
| 3 | 1.012 | 3.49 | 0.0334 | 0.0391 | 0.0420 | 0.0469 | 0.0490 |
| 4 | 1.003 | 6.30 | 0.0022 | 0.0047 | 0.0059 | 0.0064 | 0.0068 |
| 5 | 1.001 | 12.11 | 0.0053 | 0.0049 | 0.0044 | 0.0047 | 0.0053 |
| Sum |  |  | 0.1867 | 0.2844 | 0.3539 | 0.3938 | 0.4113 |

### The coupling and the temperature

| Gaussians' width (eV) | States per eV and atom at the Fermi level | λ in 108 atoms, at a fixed density of states | λ in 36 atoms, at a fixed density of states |
| --- | --- | --- | --- |
| 0.05 | 0.1150 | 0.651 | 0.187 |
| 0.1 | 0.1131 | 0.659 | 0.284 |
| 0.15 | 0.1116 | 0.607 | 0.354 |
| 0.2 | 0.1104 | 0.573 | 0.394 |
| 0.3 | 0.1094 | 0.554 | 0.411 |

The main supercell's one pattern gives λ = 0.607 at 0.15 eV. Each group's standard deviation over the patterns, as a share of its mean and pooled over the supercells, is 0.32, 0.10, 0.35, 0.37 and 0.57. Times its part of λ and over √1, these give 0.0709, 0.0305, 0.0159, 0.0033 and 0.0067, which in quadrature are the sampling error. The other errors are the difference from the smaller supercell, the average's largest change over the widths at which its mesh keeps half its density of states, and the density of states' largest change with the width:

| Sampling | Difference from the smaller cell, its sampling included | Gaussians' width in the average | In the density of states | In quadrature |
| --- | --- | --- | --- | --- |
| 0.079 | 0.253 | 0.054 | 0.019 | 0.272 |

At 47.99 K for each THz the groups' frequencies are 43, 83, 161, 300 and 594 K. Weighted by their parts of λ, their logarithmic mean is ω_log = 73 K and their root mean square is ω₂ = 120 K.

Allen and Dynes's formula is Tc = f₁ f₂ (ω_log/1.2) exp[−1.04 (1 + λ)/(λ − μ* (1 + 0.62 λ))], with f₁ = [1 + (λ/(2.46 (1 + 3.8 μ*)))^(3/2)]^(1/3) and f₂ = 1 + (ω₂/ω_log − 1) λ²/(λ² + (1.82 (1 + 6.3 μ*) ω₂/ω_log)²). It is zero where the denominator isn't positive. For μ* = 0.1 the denominator is 0.470, f₁ = 1.025 and f₂ = 1.010. In K, at λ and at the two ends of its bar:

| Coulomb repulsion μ*, a setting | At λ = 0.61 | At λ = 0.34 | At λ = 0.88 |
| --- | --- | --- | --- |
| 0 | 4.1 | 0.99 | 7.3 |
| 0.1 | 1.8 | 0.10 | 4.3 |
| 0.13 | 1.3 | 0.03 | 3.6 |
| 0.16 | 0.83 | under 0.01 | 2.9 |

The electrons' heat capacity is γT, with γ = (π²k²/3) × 0.1116 per eV and atom × (1 + λ) = 0.423 mJ/K² for a mole of atoms.

The density's relative error, 0.031, moves both factors, and λ's other errors come to 0.271, so γ's bar is 0.263 × √(0.271² + [0.031 × (1 + 2λ)]²) = 0.073 mJ/K². The smaller supercell has ω_log = 66 K.

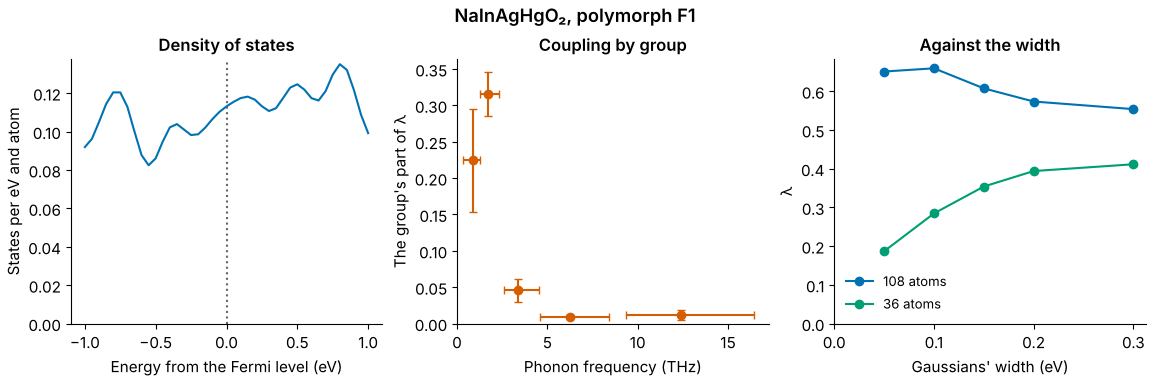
The density of states of both spins, with Gaussians of 0.1 eV (left). Each group of phonons' part of the coupling λ in the main supercell, with its range of frequencies and its sampling error (middle). The whole of λ against the width of the Gaussians that stand for the Fermi surface, at a fixed density of states (right).

### Limits

The main supercell holds 3 of the phonons' wave vectors, and the smaller one Γ alone. In the smaller one, pairs of different states have 51% of the weight, against 100% in the main one, and the states' own shifts stand in for the rest.

The Coulomb repulsion μ* wasn't calculated, so the temperature is given for several settings, and always with the same mean phonon.

Every mode takes its group's mean correction to the stiffness, though the coupling itself softens the modes that couple most. Using the mean therefore tends to underestimate λ, which no bar covers.

The theory is isotropic and harmonic. Spin polarisation, spin fluctuations and spin–orbit coupling are left out, and no bar covers those or the functional's error.

Relaxed in PET-MAD the atoms moved by up to 0.16 Å, so its curvatures were taken at DFT's positions.

### Wall time and hardware

Phonons by finite displacements in PET-MAD, supercells of 108 and 36 atoms: 56 s of wall time on 16 virtual x86-64 CPUs (AMD EPYC), loading included
VASP, r²SCAN+rVV10, 36 atoms on 144 wave vectors: 2577 s of wall time on 60 virtual x86-64 CPUs
VASP, r²SCAN+rVV10, displaced supercell of 108 atoms on 9 wave vectors: a median of 5799 s of wall time each over 10 runs, on 60 virtual x86-64 CPUs
VASP, r²SCAN+rVV10, displaced supercell of 36 atoms on 24 wave vectors: a median of 408 s of wall time each over 30 runs, on 60 virtual x86-64 CPUs
